# Inelastic neutron scattering: Al2ZnW3O13, polymorph F1

The nominal charges in Al2ZnW3O13 are Al +3, Zn +2, W +6 and O -2.

The phonons here are calculated in the learned interatomic potential that was used for the structure search.

A neutron that creates a phonon loses that phonon's energy, so the scattering at each momentum transfer Q maps the spectrum. For one mode of angular frequency ω and eigenvector e, the strength is |Σ b·exp(−Q·U·Q/2)·(Q·e)/√m|²·(n + 1)·ħ/(2ω). Σ runs over the primitive cell's N atoms, b is the natural element's coherent scattering length in pymatgen's table, U the atom's mean square displacement, m its mass and n the mode's occupation. The dynamical matrix is taken at Q with the atoms' positions in its phases, so e already holds the phase factor through which the atoms interfere. S(Q, E) is the sum of the strengths in an energy bin, averaged over the directions of Q, and divided by N and by the bin's width. Modes under 0.1 THz are left out.

Polymorph F1's values are those of ordering F1-1 (P1, 19 atoms) alone. It stands for 100% of the weight at 300 K, which is its own and that of any other orderings that weren't calculated and are assigned to it. It is periodic, so disorder among the sites isn't included.

## Polymorph F1

The phonons are the learned potential's, from a supercell of 2850 atoms. In each of 40 shells of Q, 0.25 1/Å thick, 100 vectors were drawn at random. The table gives S(Q, E) in thousandths of fm² per meV and atom, averaged over ranges of Q in 1/Å. Empty rows are skipped. Below the optical modes the scattering comes from few of the vectors, and is the least sure. Warming fills the low modes, but its thermal factor also weakens every one-phonon line, so the warm spectrum can lie under the cold one at high energies.

| Energy (meV) | 20 K, Q 0 to 2 | 20 K, Q 2 to 4 | 20 K, Q 4 to 6 | 20 K, Q 6 to 8 | 20 K, Q 8 to 10 | 300 K, Q 2 to 10 |
| --- | --- | --- | --- | --- | --- | --- |
| 0.0 to 2.6 | 0.1 | 0.2 | 2.3 | 6.9 | 11.5 | 41.2 |
| 2.6 to 5.2 | 0.2 | 2.1 | 12.6 | 25.3 | 23.1 | 80.7 |
| 5.2 to 7.9 | 0.6 | 6.8 | 22.4 | 40.9 | 62.9 | 111.9 |
| 7.9 to 10.5 | 0.8 | 11.5 | 36.4 | 62.0 | 86.3 | 130.2 |
| 10.5 to 13.1 | 0.9 | 11.9 | 31.3 | 59.5 | 81.3 | 99.6 |
| 13.1 to 15.7 | 0.7 | 9.8 | 25.2 | 48.5 | 67.3 | 69.3 |
| 15.7 to 18.4 | 0.7 | 9.0 | 22.9 | 41.8 | 56.3 | 52.4 |
| 18.4 to 21.0 | 1.0 | 11.5 | 31.6 | 59.7 | 81.9 | 67.4 |
| 21.0 to 23.6 | 0.7 | 9.4 | 25.2 | 46.3 | 62.8 | 48.7 |
| 23.6 to 26.2 | 0.7 | 9.5 | 27.5 | 46.0 | 65.0 | 46.8 |
| 26.2 to 28.9 | 0.8 | 13.9 | 34.8 | 64.3 | 93.4 | 61.2 |
| 28.9 to 31.5 | 1.1 | 14.3 | 37.3 | 71.8 | 101.6 | 63.7 |
| 31.5 to 34.1 | 0.8 | 10.6 | 28.3 | 51.8 | 74.1 | 44.7 |
| 34.1 to 36.7 | 1.4 | 13.4 | 34.8 | 61.1 | 88.2 | 52.0 |
| 36.7 to 39.4 | 1.1 | 10.1 | 27.5 | 46.1 | 70.7 | 39.4 |
| 39.4 to 42.0 | 1.3 | 9.8 | 25.3 | 44.0 | 65.8 | 36.3 |
| 42.0 to 44.6 | 1.3 | 9.5 | 25.5 | 45.7 | 69.5 | 36.3 |
| 44.6 to 47.2 | 1.2 | 9.0 | 21.9 | 39.1 | 58.5 | 30.5 |
| 47.2 to 49.8 | 1.7 | 9.6 | 25.1 | 43.6 | 68.8 | 34.2 |
| 49.8 to 52.5 | 1.6 | 8.6 | 23.1 | 40.7 | 62.1 | 30.8 |
| 52.5 to 55.1 | 1.4 | 7.5 | 18.0 | 33.9 | 51.9 | 25.5 |
| 55.1 to 57.7 | 1.2 | 5.3 | 13.8 | 23.7 | 37.1 | 17.4 |
| 57.7 to 60.3 | 0.4 | 2.9 | 7.4 | 13.3 | 20.1 | 10.1 |
| 60.3 to 63.0 | 0.9 | 5.0 | 12.7 | 21.9 | 32.3 | 16.4 |
| 63.0 to 65.6 | 0.7 | 4.3 | 10.3 | 19.7 | 32.7 | 15.2 |
| 65.6 to 68.2 | 1.0 | 5.4 | 13.3 | 25.0 | 40.2 | 18.9 |
| 68.2 to 70.8 | 0.6 | 3.2 | 8.6 | 16.0 | 24.5 | 11.7 |
| 70.8 to 73.5 | 0.3 | 2.0 | 5.2 | 9.2 | 14.9 | 6.9 |
| 73.5 to 76.1 | 0.2 | 1.9 | 4.4 | 8.2 | 11.1 | 5.7 |
| 76.1 to 78.7 | 0.2 | 1.2 | 3.4 | 5.6 | 9.2 | 4.3 |
| 78.7 to 81.3 | 0.2 | 0.9 | 2.4 | 4.7 | 6.3 | 3.1 |
| 81.3 to 84.0 | 0.3 | 2.0 | 5.4 | 8.7 | 14.5 | 6.7 |
| 84.0 to 86.6 | 0.4 | 2.6 | 6.4 | 11.6 | 19.2 | 8.7 |
| 86.6 to 89.2 | 0.2 | 1.0 | 2.7 | 6.6 | 8.5 | 4.1 |
| 89.2 to 91.8 | 0.3 | 1.9 | 5.6 | 10.9 | 16.3 | 7.5 |
| 91.8 to 94.4 | 0.4 | 2.3 | 6.0 | 11.1 | 16.5 | 7.8 |
| 94.4 to 97.1 | 0.0 | 0.3 | 0.8 | 1.7 | 2.1 | 1.1 |
| 97.1 to 99.7 | 0.4 | 1.8 | 5.0 | 9.2 | 13.7 | 6.5 |
| 99.7 to 102.3 | 0.1 | 0.4 | 0.9 | 1.9 | 3.2 | 1.4 |
| 102.3 to 104.9 | 0.3 | 2.6 | 7.4 | 13.2 | 20.6 | 9.2 |
| 104.9 to 107.6 | 0.3 | 2.0 | 5.2 | 10.3 | 15.1 | 6.7 |
| 107.6 to 110.2 | 0.4 | 2.1 | 5.1 | 9.3 | 14.3 | 6.3 |
| 110.2 to 112.8 | 0.4 | 2.2 | 5.6 | 9.9 | 15.9 | 6.9 |
| 112.8 to 115.4 | 0.3 | 1.7 | 3.8 | 8.0 | 11.2 | 5.0 |
| 115.4 to 118.1 | 0.3 | 1.7 | 4.4 | 6.9 | 11.3 | 5.0 |
| 118.1 to 120.7 | 0.6 | 2.5 | 5.9 | 11.0 | 16.5 | 7.4 |
| 120.7 to 123.3 | 0.2 | 0.9 | 2.5 | 4.5 | 7.0 | 3.0 |
| 123.3 to 125.9 | 0.3 | 1.0 | 2.5 | 5.6 | 8.4 | 3.5 |
| 125.9 to 128.6 | 0.3 | 1.1 | 2.7 | 3.9 | 7.6 | 3.1 |
| 128.6 to 131.2 | 0.0 | 0.0 | 0.0 | 0.0 | 0.0 | 0.0 |

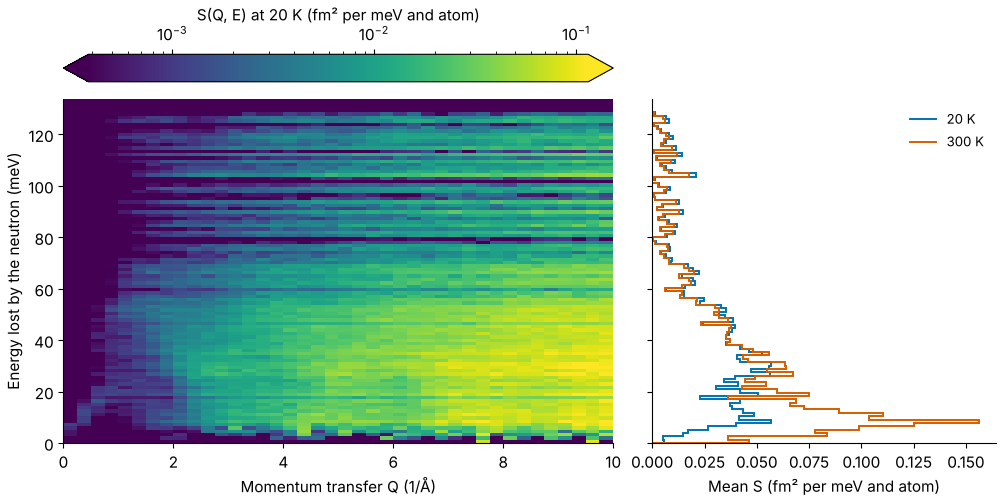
The coherent one-phonon scattering by a powder of F1 at 20 K (left, on a logarithmic scale), and its mean over Q from 2 to 10 1/Å at two temperatures (right). The speckle comes from sampling 100 vectors in each shell of Q.

These are the peaks of the mean spectrum at 20 K. A peak is a bin, 1.31 meV wide, that stands over three combined standard errors above the dip between it and any higher one. The search starts after the first bin that lies wholly above 0.1 THz, and at most the ten highest are listed.

| Energy (meV) | THz | S (fm² per meV and atom) | Standard error of S over ten batches of directions |
| --- | --- | --- | --- |
| 8.5 | 2.06 | 0.0567 | ±0.0016 |
| 11.1 | 2.70 | 0.0488 | ±0.0013 |
| 16.4 | 3.96 | 0.0419 | ±0.0010 |
| 19.0 | 4.60 | 0.0505 | ±0.0010 |
| 23.0 | 5.55 | 0.0412 | ±0.0011 |
| 26.9 | 6.50 | 0.0562 | ±0.0011 |
| 30.8 | 7.45 | 0.0568 | ±0.0014 |
| 34.8 | 8.41 | 0.0526 | ±0.0013 |
| 45.3 | 10.94 | 0.0398 | ±0.0007 |
| 47.9 | 11.58 | 0.0388 | ±0.0008 |

## Limits

The bars cover the sampling alone. Incoherent scattering, absorption, scattering by several phonons and the modes' widths are left out, as is which Q and E an instrument can reach. No separate long-range electric term is added to the phonons, so the splitting of longitudinal from transverse optical modes is missing at Γ and rough near it.
